# Raman spectrum: Ba4SnW3O14, polymorph S1

The nominal charges in Ba4SnW3O14 are Ba +2, Sn +2, W +6 and O -2.

## The Raman tensors

A vibration scatters light if it changes the polarisability. The modes are from r²SCAN+rVV10. Third-order perturbation theory in r²SCAN, in our DFT code, gives how a shift of each atom changes the cell's polarisability. It also gives an estimate of its own error.

It returned these slopes of the polarisability in Å², for a shift of each atom along each axis, and 0.0543 Å² as its estimate of any one's error. They were then made to sum to zero over the atoms, and averaged over the symmetry.

| Atom | Shift | xx | yy | zz | yz | xz | xy |
| --- | --- | --- | --- | --- | --- | --- | --- |
| O1 | x | -3.0652 | -1.6742 | -1.0264 | -1.4241 | 1.5273 | -4.3999 |
| O1 | y | -5.9155 | -11.2708 | -4.0742 | 1.9002 | -0.7810 | -1.6525 |
| O1 | z | 2.5719 | 3.8766 | 10.5120 | -2.0613 | -0.1169 | -0.6706 |
| O2 | x | 0.3097 | -0.5189 | 0.2055 | 0.4625 | -1.4440 | -2.2343 |
| O2 | y | -1.6770 | -6.1464 | -4.3617 | -3.0904 | 0.5649 | 1.5630 |
| O2 | z | -0.9741 | -7.1907 | -5.0119 | -3.9841 | 0.0811 | 1.2917 |
| O3 | x | -3.0652 | -1.6742 | -1.0264 | 1.4241 | 1.5273 | 4.3999 |
| O3 | y | 5.9155 | 11.2708 | 4.0742 | 1.9002 | 0.7810 | -1.6525 |
| O3 | z | 2.5719 | 3.8766 | 10.5120 | 2.0613 | -0.1169 | 0.6706 |
| O4 | x | 0.3097 | -0.5189 | 0.2055 | -0.4625 | -1.4440 | 2.2343 |
| O4 | y | 1.6770 | 6.1464 | 4.3617 | -3.0904 | -0.5649 | 1.5630 |
| O4 | z | -0.9741 | -7.1907 | -5.0119 | 3.9841 | 0.0811 | -1.2917 |
| O5 | x | 20.7239 | 10.3640 | 7.1404 | -2.5664 | 0.4770 | -1.1951 |
| O5 | y | 0.7315 | 1.4188 | -0.1759 | -0.4897 | 0.3847 | 3.5173 |
| O5 | z | -1.2359 | -1.3114 | -1.9393 | 0.3587 | 2.6852 | 0.5162 |
| O6 | x | 20.7239 | 10.3640 | 7.1404 | 2.5664 | 0.4770 | 1.1951 |
| O6 | y | -0.7315 | -1.4188 | 0.1759 | -0.4897 | -0.3847 | 3.5173 |
| O6 | z | -1.2359 | -1.3114 | -1.9393 | -0.3587 | 2.6852 | -0.5162 |
| O7 | x | 2.4290 | -0.5523 | -0.4321 | -0.5272 | 2.4092 | 3.1988 |
| O7 | y | 4.4802 | 11.5852 | 6.5038 | 3.9968 | 1.7070 | 1.3704 |
| O7 | z | 3.5827 | 5.6053 | 15.9227 | 4.5595 | 0.7683 | 1.5791 |
| O8 | x | -0.3185 | -2.1893 | -1.1346 | 1.4298 | -1.9173 | 0.7998 |
| O8 | y | 1.8528 | -0.5585 | -0.5401 | 1.4400 | -1.5023 | 1.0396 |
| O8 | z | -3.7442 | -2.2996 | -1.4390 | -2.0058 | 0.8897 | -1.7901 |
| O9 | x | 2.4290 | -0.5523 | -0.4321 | 0.5272 | 2.4092 | -3.1988 |
| O9 | y | -4.4802 | -11.5852 | -6.5038 | 3.9968 | -1.7070 | 1.3704 |
| O9 | z | 3.5827 | 5.6053 | 15.9227 | -4.5595 | 0.7683 | -1.5791 |
| O10 | x | -0.3185 | -2.1893 | -1.1346 | -1.4298 | -1.9173 | -0.7998 |
| O10 | y | -1.8528 | 0.5585 | 0.5401 | 1.4400 | 1.5023 | 1.0396 |
| O10 | z | -3.7442 | -2.2996 | -1.4390 | 2.0058 | 0.8897 | 1.7901 |
| O11 | x | 5.8371 | 6.7915 | 7.0217 | 0.0000 | -2.0358 | 0.0000 |
| O11 | y | 0.0000 | 0.0000 | 0.0000 | -0.1633 | 0.0000 | 0.8054 |
| O11 | z | -0.6284 | -1.4715 | 0.1246 | 0.0000 | 0.2605 | 0.0000 |
| O12 | x | -34.8420 | -9.3177 | -6.9617 | 0.0000 | -2.8037 | 0.0000 |
| O12 | y | 0.0000 | 0.0000 | 0.0000 | -1.0841 | 0.0000 | -3.7455 |
| O12 | z | 1.9592 | -0.9646 | 1.3604 | 0.0000 | -1.8623 | 0.0000 |
| O13 | x | -0.3557 | 0.6265 | 0.7273 | -0.2464 | -2.3896 | -4.9217 |
| O13 | y | -9.9943 | -10.2070 | -3.3766 | -1.7163 | -0.4187 | -0.0246 |
| O13 | z | -4.6337 | -4.4935 | -12.8370 | -2.0272 | 0.2181 | -0.1669 |
| O14 | x | -0.3557 | 0.6265 | 0.7273 | 0.2464 | -2.3896 | 4.9217 |
| O14 | y | 9.9943 | 10.2070 | 3.3766 | -1.7163 | 0.4187 | -0.0246 |
| O14 | z | -4.6337 | -4.4935 | -12.8370 | 2.0272 | 0.2181 | 0.1669 |
| Sn1 | x | 14.6112 | 0.3303 | -1.8871 | 0.0000 | -2.2696 | 0.0000 |
| Sn1 | y | 0.0000 | 0.0000 | 0.0000 | -7.7048 | 0.0000 | -0.0495 |
| Sn1 | z | 4.2812 | -0.6166 | -8.6365 | 0.0000 | -0.0561 | 0.0000 |
| Ba1 | x | 1.3084 | -1.0177 | -1.9496 | 0.0000 | -1.6201 | 0.0000 |
| Ba1 | y | 0.0000 | 0.0000 | 0.0000 | -0.6493 | 0.0000 | -1.0100 |
| Ba1 | z | 2.0531 | -0.8272 | 3.2500 | 0.0000 | 0.4310 | 0.0000 |
| Ba2 | x | 1.3543 | 1.6612 | 0.7821 | 0.0000 | -0.2897 | 0.0000 |
| Ba2 | y | 0.0000 | 0.0000 | 0.0000 | -0.7114 | 0.0000 | -1.0037 |
| Ba2 | z | 1.9765 | 2.9323 | 2.5555 | 0.0000 | -0.0036 | 0.0000 |
| Ba3 | x | 0.1275 | 0.2284 | 0.2485 | 1.4265 | 2.0138 | -0.1516 |
| Ba3 | y | -0.3335 | 0.2067 | 0.3438 | 0.7331 | -0.2655 | 0.6664 |
| Ba3 | z | -0.4394 | -1.6592 | -4.8300 | 0.5594 | -0.5764 | 0.7985 |
| Ba4 | x | 0.1275 | 0.2284 | 0.2485 | -1.4265 | 2.0138 | 0.1516 |
| Ba4 | y | 0.3335 | -0.2067 | -0.3438 | 0.7331 | 0.2655 | 0.6664 |
| Ba4 | z | -0.4394 | -1.6592 | -4.8300 | -0.5594 | -0.5764 | -0.7985 |
| W1 | x | 15.3519 | -0.4050 | -0.9540 | 0.0000 | 8.6620 | 0.0000 |
| W1 | y | 0.0000 | 0.0000 | 0.0000 | 9.6137 | 0.0000 | 0.1603 |
| W1 | z | 0.6586 | 15.7663 | 18.5246 | 0.0000 | 0.5252 | 0.0000 |
| W2 | x | -21.6612 | -5.3055 | -3.7542 | 0.4332 | -0.4981 | 0.4254 |
| W2 | y | 3.9291 | -2.1884 | -3.7968 | -2.4240 | -1.9118 | -4.0582 |
| W2 | z | -0.2774 | 0.0633 | -8.9668 | -2.3807 | -3.5965 | -2.1187 |
| W3 | x | -21.6612 | -5.3055 | -3.7542 | -0.4332 | -0.4981 | -0.4254 |
| W3 | y | -3.9291 | 2.1884 | 3.7968 | -2.4240 | 1.9118 | -4.0582 |
| W3 | z | -0.2774 | 0.0633 | -8.9668 | 2.3807 | -3.5965 | 2.1187 |

Summing over the atoms with a mode's eigenvector, over the roots of the masses, gives its Raman tensor, in Å²/√amu. A degenerate mode has one for each partner.

| cm⁻¹ | Symmetry | xx | yy | zz | yz | xz | xy |
| --- | --- | --- | --- | --- | --- | --- | --- |
| 51.7 | A″ | 0.000 | 0.000 | 0.000 | 0.240 | 0.000 | 0.022 |
| 58.0 | A″ | 0.000 | 0.000 | 0.000 | 0.101 | 0.000 | -0.137 |
| 60.9 | A′ | 0.487 | -0.068 | -0.373 | 0.000 | 0.016 | 0.000 |
| 66.5 | A′ | -0.514 | -0.119 | 0.026 | 0.000 | 0.189 | 0.000 |
| 70.7 | A″ | 0.000 | 0.000 | 0.000 | -0.085 | 0.000 | 0.074 |
| 78.4 | A′ | 0.253 | 0.250 | 0.311 | 0.000 | 0.101 | 0.000 |
| 79.8 | A″ | 0.000 | 0.000 | 0.000 | 0.253 | 0.000 | 0.151 |
| 86.1 | A′ | -0.146 | 0.157 | 0.369 | 0.000 | 0.058 | 0.000 |
| 89.3 | A′ | -0.014 | 0.067 | 0.146 | 0.000 | -0.054 | 0.000 |
| 103.1 | A″ | 0.000 | 0.000 | 0.000 | 0.014 | 0.000 | 0.158 |
| 103.3 | A′ | -0.323 | 0.106 | 0.253 | 0.000 | 0.125 | 0.000 |
| 106.2 | A′ | 0.639 | -0.017 | 0.291 | 0.000 | 0.127 | 0.000 |
| 109.1 | A″ | 0.000 | 0.000 | 0.000 | -0.032 | 0.000 | -0.302 |
| 121.5 | A″ | 0.000 | 0.000 | 0.000 | 0.227 | 0.000 | 0.004 |
| 126.2 | A′ | 0.845 | -0.133 | -0.127 | 0.000 | -0.135 | 0.000 |
| 137.5 | A′ | -1.377 | -0.367 | 0.367 | 0.000 | 0.167 | 0.000 |
| 142.0 | A″ | 0.000 | 0.000 | 0.000 | 0.091 | 0.000 | -0.101 |
| 147.7 | A′ | 0.058 | -0.156 | -0.554 | 0.000 | 0.104 | 0.000 |
| 160.0 | A″ | 0.000 | 0.000 | 0.000 | -0.579 | 0.000 | -0.049 |
| 168.3 | A′ | -0.298 | -0.005 | 0.830 | 0.000 | -0.097 | 0.000 |
| 168.7 | A″ | 0.000 | 0.000 | 0.000 | -0.545 | 0.000 | -0.260 |
| 177.6 | A′ | -0.395 | 0.124 | 0.006 | 0.000 | -0.082 | 0.000 |
| 179.7 | A″ | 0.000 | 0.000 | 0.000 | -0.509 | 0.000 | 0.053 |
| 185.7 | A′ | -0.879 | 0.086 | -0.558 | 0.000 | 0.062 | 0.000 |
| 201.3 | A′ | -0.189 | 0.537 | -0.111 | 0.000 | -0.112 | 0.000 |
| 209.7 | A″ | 0.000 | 0.000 | 0.000 | 0.185 | 0.000 | 0.488 |
| 220.9 | A′ | 0.847 | 0.092 | 0.134 | 0.000 | 0.528 | 0.000 |
| 234.4 | A″ | 0.000 | 0.000 | 0.000 | -0.074 | 0.000 | -0.071 |
| 243.1 | A″ | 0.000 | 0.000 | 0.000 | 0.107 | 0.000 | -0.157 |
| 259.3 | A″ | 0.000 | 0.000 | 0.000 | -0.617 | 0.000 | -0.413 |
| 265.5 | A″ | 0.000 | 0.000 | 0.000 | -0.471 | 0.000 | -0.625 |
| 267.8 | A′ | 0.149 | 0.573 | 0.623 | 0.000 | 0.224 | 0.000 |
| 285.8 | A′ | -0.574 | -1.809 | 0.262 | 0.000 | -0.456 | 0.000 |
| 297.5 | A′ | -0.697 | -0.178 | -0.088 | 0.000 | 0.725 | 0.000 |
| 313.1 | A″ | 0.000 | 0.000 | 0.000 | 0.304 | 0.000 | -0.111 |
| 316.4 | A′ | -0.871 | -1.549 | -1.211 | 0.000 | -0.021 | 0.000 |
| 319.8 | A″ | 0.000 | 0.000 | 0.000 | -0.634 | 0.000 | 0.801 |
| 336.4 | A″ | 0.000 | 0.000 | 0.000 | 0.227 | 0.000 | 1.772 |
| 346.4 | A′ | 0.332 | 0.525 | 0.472 | 0.000 | 0.297 | 0.000 |
| 353.0 | A′ | -0.991 | -0.632 | 1.045 | 0.000 | -0.688 | 0.000 |
| 361.4 | A′ | 0.436 | -0.107 | -0.812 | 0.000 | 1.383 | 0.000 |
| 372.8 | A″ | 0.000 | 0.000 | 0.000 | -0.205 | 0.000 | -1.770 |
| 387.3 | A″ | 0.000 | 0.000 | 0.000 | -0.374 | 0.000 | 0.675 |
| 393.1 | A′ | 0.525 | 1.060 | -2.583 | 0.000 | 0.641 | 0.000 |
| 409.3 | A′ | -0.782 | 0.523 | -1.999 | 0.000 | -0.972 | 0.000 |
| 418.8 | A″ | 0.000 | 0.000 | 0.000 | 0.519 | 0.000 | 0.125 |
| 442.3 | A′ | -1.975 | -0.984 | 1.150 | 0.000 | -0.078 | 0.000 |
| 448.1 | A″ | 0.000 | 0.000 | 0.000 | 0.707 | 0.000 | 1.586 |
| 474.2 | A′ | 0.228 | 1.204 | -1.825 | 0.000 | -0.061 | 0.000 |
| 521.3 | A″ | 0.000 | 0.000 | 0.000 | 0.991 | 0.000 | 0.520 |
| 526.6 | A′ | 2.042 | -1.302 | -1.288 | 0.000 | -0.009 | 0.000 |
| 603.4 | A′ | 3.429 | 1.423 | 1.440 | 0.000 | 0.837 | 0.000 |
| 638.6 | A″ | 0.000 | 0.000 | 0.000 | -1.925 | 0.000 | 0.182 |
| 655.6 | A′ | -3.169 | -1.710 | -0.753 | 0.000 | 0.324 | 0.000 |
| 709.5 | A″ | 0.000 | 0.000 | 0.000 | -1.640 | 0.000 | -0.077 |
| 717.0 | A′ | -4.408 | 0.017 | 0.497 | 0.000 | -0.069 | 0.000 |
| 724.6 | A′ | -5.221 | -0.982 | 0.790 | 0.000 | 0.031 | 0.000 |
| 746.2 | A′ | -3.487 | -1.892 | -2.557 | 0.000 | -0.272 | 0.000 |
| 758.6 | A″ | 0.000 | 0.000 | 0.000 | 1.458 | 0.000 | 0.008 |
| 776.9 | A″ | 0.000 | 0.000 | 0.000 | 0.546 | 0.000 | -0.543 |
| 851.6 | A′ | -8.265 | -8.094 | -7.999 | 0.000 | -0.309 | 0.000 |
| 892.1 | A′ | -1.891 | 1.834 | 1.201 | 0.000 | -0.041 | 0.000 |
| 897.6 | A″ | 0.000 | 0.000 | 0.000 | 0.243 | 0.000 | 0.878 |

## The lines of a powder

A powder sees only a tensor's mean a and its anisotropy γ, summed in squares over any partners. The activity, here for each primitive cell, is 45a² + 7γ², and the depolarisation ratio is 3γ²/(45a² + 4γ²), which is 0.75 unless the mode keeps the whole symmetry. For the strongest line, at 852 cm⁻¹ (A′), a² = 65.9216 and γ² = 0.3417 Å⁴/amu, so 45a² + 7γ² = 2968.86. A line's area is the activity times (ν₀ − ν)⁴ (n + 1)/ν, where ν₀ is the laser's 18,797 cm⁻¹ and n is the mode's occupation, here 0.017 at 300 K. These modes include polar ones. Light that is sent straight back makes a wave along its own path, whose field mixes those modes and moves some of their scattering to other frequencies. So the waves were found for 300 directions, and each one's scattering was shared among the modes that it is made of, with a weight of 1/(1 + (Δ/15 cm⁻¹)⁴) for its distance Δ from each. That usually lowers a polar line's activity, and mixing can raise it. The depolarisation ratios are those of the plain tensors. For this line the activity that is seen becomes 2879.58. As the share of the light that is sent straight back, this line's is 622 × 10⁻⁹ per cm and steradian.

| cm⁻¹ | Symmetry | a² | γ² | Activity (Å⁴/amu) | Activity seen | Depolarisation | Area (strongest = 100) | Kinetic energy and motion |
| --- | --- | --- | --- | --- | --- | --- | --- | --- |
| 51.7 | A″ | 0 | 0.175 | 1.22 | 1.08 | 0.75 | 3.3 | Ba 50%, W 38% |
| 58.0 | A″ | 0 | 0.0867 | 0.607 | 0.976 | 0.75 | 2.4 | Ba 54%, W 24% |
| 60.9 | A′ | 0.0002 | 0.572 | 4.01 | 2.98 | 0.75 | 6.7 | Ba 68%, W 19% |
| 66.5 | A′ | 0.0409 | 0.341 | 4.23 | 4.18 | 0.32 | 7.9 | Ba 79% |
| 70.7 | A″ | 0 | 0.0381 | 0.266 | 0.348 | 0.75 | 0.6 | Ba 45%, O 30%, W 20% |
| 78.4 | A′ | 0.0735 | 0.0344 | 3.55 | 3.61 | 0.03 | 5.1 | Ba 79% |
| 79.8 | A″ | 0 | 0.261 | 1.83 | 1.91 | 0.75 | 2.6 | Ba 75%, W 16% |
| 86.1 | A′ | 0.0161 | 0.211 | 2.20 | 2.34 | 0.40 | 2.8 | Ba 84% |
| 89.3 | A′ | 0.0044 | 0.0280 | 0.394 | 0.783 | 0.27 | 0.9 | Ba 80% |
| 103.1 | A″ | 0 | 0.0753 | 0.527 | 1.72 | 0.75 | 1.5 | O 43%, Ba 37%, W 19% |
| 103.3 | A′ | 0.0001 | 0.315 | 2.21 | 2.06 | 0.75 | 1.7 | Ba 41%, Sn 26%, W 20% |
| 106.2 | A′ | 0.0928 | 0.372 | 6.78 | 4.61 | 0.20 | 3.7 | Ba 50%, W 25%, O 17% |
| 109.1 | A″ | 0 | 0.276 | 1.93 | 2.49 | 0.75 | 1.9 | O 43%, Ba 40% |
| 121.5 | A″ | 0 | 0.155 | 1.08 | 1.74 | 0.75 | 1.1 | O 38%, Ba 38%, W 18% |
| 126.2 | A′ | 0.0381 | 1.00 | 8.74 | 5.15 | 0.53 | 3.1 | Ba 46%, W 34% |
| 137.5 | A′ | 0.211 | 2.38 | 26.2 | 24.3 | 0.38 | 12.4 | O 58%, Sn 19%; bends W₃O₁₄ groups |
| 142.0 | A″ | 0 | 0.0557 | 0.390 | 2.31 | 0.75 | 1.1 | Ba 42%, W 27%, O 24% |
| 147.7 | A′ | 0.0471 | 0.322 | 4.37 | 4.27 | 0.28 | 1.9 | W 45%, Ba 23%, Sn 23% |
| 160.0 | A″ | 0 | 1.01 | 7.10 | 7.04 | 0.75 | 2.8 | O 39%, Ba 36%, W 25% |
| 168.3 | A′ | 0.0309 | 1.06 | 8.79 | 7.65 | 0.56 | 2.8 | O 30%, Sn 28%, W 22% |
| 168.7 | A″ | 0 | 1.09 | 7.64 | 7.94 | 0.75 | 2.9 | W 33%, O 30%, Sn 21% |
| 177.6 | A′ | 0.0078 | 0.242 | 2.04 | 3.44 | 0.55 | 1.1 | W 46%, O 41%; bends W₃O₁₄ groups |
| 179.7 | A″ | 0 | 0.786 | 5.51 | 5.32 | 0.75 | 1.7 | O 41%, Sn 24%, W 21% |
| 185.7 | A′ | 0.203 | 0.735 | 14.3 | 13.9 | 0.18 | 4.3 | O 37%, Sn 24%, W 21% |
| 201.3 | A′ | 0.0063 | 0.514 | 3.88 | 3.80 | 0.66 | 1.0 | O 84%; bends W₃O₁₄ groups |
| 209.7 | A″ | 0 | 0.818 | 5.72 | 5.70 | 0.75 | 1.4 | O 93%; bends W₃O₁₄ groups |
| 220.9 | A′ | 0.128 | 1.38 | 15.4 | 15.9 | 0.37 | 3.7 | O 82%; bends W₃O₁₄ groups |
| 234.4 | A″ | 0 | 0.0318 | 0.222 | 0.238 | 0.75 | 0.1 | O 77%, W 15%; bends W₃O₁₄ groups |
| 243.1 | A″ | 0 | 0.108 | 0.758 | 1.72 | 0.75 | 0.3 | O 85%; bends W₃O₁₄ groups |
| 259.3 | A″ | 0 | 1.65 | 11.6 | 11.3 | 0.75 | 2.0 | O 86%; bends W₃O₁₄ groups |
| 265.5 | A″ | 0 | 1.84 | 12.9 | 14.0 | 0.75 | 2.4 | O 95%; bends W₃O₁₄ groups |
| 267.8 | A′ | 0.201 | 0.354 | 11.5 | 15.4 | 0.10 | 2.6 | O 94%; bends W₃O₁₄ groups |
| 285.8 | A′ | 0.500 | 3.88 | 49.7 | 39.3 | 0.31 | 6.1 | O 92%; bends W₃O₁₄ groups |
| 297.5 | A′ | 0.103 | 1.90 | 17.9 | 16.0 | 0.47 | 2.3 | O 86%; bends W₃O₁₄ groups |
| 313.1 | A″ | 0 | 0.315 | 2.21 | 9.74 | 0.75 | 1.3 | O 92%; bends W₃O₁₄ groups |
| 316.4 | A′ | 1.47 | 0.347 | 68.4 | 22.9 | 0.02 | 3.0 | O 83%, W 16%; bends W₃O₁₄ groups |
| 319.8 | A″ | 0 | 3.13 | 21.9 | 21.9 | 0.75 | 2.8 | O 90%; bends W₃O₁₄ groups |
| 336.4 | A″ | 0 | 9.58 | 67.1 | 64.8 | 0.75 | 7.8 | O 95%; bends W₃O₁₄ groups |
| 346.4 | A′ | 0.196 | 0.294 | 10.9 | 14.3 | 0.09 | 1.7 | O 82%, W 15%; bends W₃O₁₄ groups |
| 353.0 | A′ | 0.0370 | 4.96 | 36.4 | 29.5 | 0.69 | 3.3 | O 87%; bends W₃O₁₄ groups |
| 361.4 | A′ | 0.0259 | 6.92 | 49.6 | 49.2 | 0.72 | 5.4 | O 88%; bends W₃O₁₄ groups |
| 372.8 | A″ | 0 | 9.52 | 66.7 | 67.9 | 0.75 | 7.1 | O 92%; bends W₃O₁₄ groups |
| 387.3 | A″ | 0 | 1.79 | 12.5 | 29.6 | 0.75 | 2.9 | O 93%; bends W₃O₁₄ groups |
| 393.1 | A′ | 0.110 | 12.8 | 94.8 | 54.8 | 0.68 | 5.3 | O 95%; bends W₃O₁₄ groups |
| 409.3 | A′ | 0.567 | 7.61 | 78.8 | 57.6 | 0.41 | 5.2 | O 96%; bends W₃O₁₄ groups |
| 418.8 | A″ | 0 | 0.854 | 5.98 | 9.28 | 0.75 | 0.8 | O 98%; bends W₃O₁₄ groups |
| 442.3 | A′ | 0.364 | 7.67 | 70.0 | 65.7 | 0.49 | 5.4 | O 98%; bends W₃O₁₄ groups |
| 448.1 | A″ | 0 | 9.04 | 63.3 | 59.4 | 0.75 | 4.8 | O 98%; bends W₃O₁₄ groups |
| 474.2 | A′ | 0.0172 | 7.18 | 51.0 | 53.2 | 0.73 | 3.9 | O 97%; bends W₃O₁₄ groups |
| 521.3 | A″ | 0 | 3.76 | 26.3 | 30.8 | 0.75 | 2.0 | O 97%; stretches W–O out of phase |
| 526.6 | A′ | 0.0333 | 11.1 | 79.5 | 49.6 | 0.73 | 3.2 | O 98%; stretches W–O out of phase |
| 603.4 | A′ | 4.40 | 6.09 | 241 | 178 | 0.08 | 9.6 | O 95%; stretches W–O out of phase |
| 638.6 | A″ | 0 | 11.2 | 78.5 | 86.1 | 0.75 | 4.3 | O 96%; stretches W–O out of phase |
| 655.6 | A′ | 3.52 | 4.76 | 192 | 70.7 | 0.08 | 3.4 | O 95%; stretches W–O |
| 709.5 | A″ | 0 | 8.09 | 56.6 | 92.9 | 0.75 | 4.1 | O 93%; stretches W–O out of phase |
| 717.0 | A′ | 1.69 | 21.9 | 229 | 217 | 0.40 | 9.4 | O 95%; stretches W–O out of phase |
| 724.6 | A′ | 3.26 | 28.6 | 347 | 294 | 0.33 | 12.5 | O 94%; stretches W–O out of phase |
| 746.2 | A′ | 7.00 | 2.15 | 330 | 174 | 0.02 | 7.1 | O 93%; stretches W–O out of phase |
| 758.6 | A″ | 0 | 6.38 | 44.6 | 55.9 | 0.75 | 2.2 | O 91%; stretches W–O out of phase |
| 776.9 | A″ | 0 | 1.78 | 12.5 | 15.1 | 0.75 | 0.6 | O 90%; stretches W–O out of phase |
| 851.6 | A′ | 65.9 | 0.342 | 2969 | 2880 | 0.00 | 100.0 | O 97%; stretches W–O |
| 892.1 | A′ | 0.145 | 11.9 | 90.0 | 90.0 | 0.66 | 2.9 | O 99%; stretches W–O |
| 897.6 | A″ | 0 | 2.49 | 17.4 | 17.3 | 0.75 | 0.6 | O 98%; stretches W–O |

The Raman tensors are static ones, which hold for a laser well below the crystal's electronic transitions. On its k-mesh, r²SCAN+rVV10 gives a gap of 3.00 eV and a smallest direct gap of 3.18 eV. The r²SCAN run for the field gives a gap of 3.00 eV on its own mesh. HSE06 gives 3.73 eV, on the mesh of its run in a field. The laser's 2.33 eV is 0.67 eV below the smallest calculated gap, where the approach to resonance can already strengthen some lines more than others.

These gaps are only a guide to where absorption starts, since semilocal functionals tend to make gaps too small, a k-mesh can miss the band edges, and excitons are left out. The modes' frequencies and symmetries don't depend on the laser, but the strengths are those of scattering far from resonance, and a spectrum measured with this laser may have different ones.

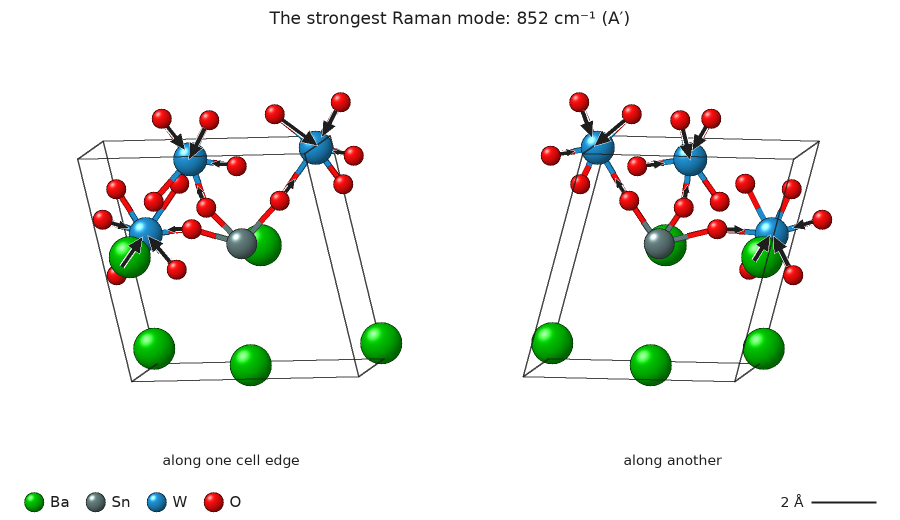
The strongest Raman mode of polymorph S1 of Ba4SnW3O14, at 852 cm⁻¹ (A′). Its kinetic energy and motion: O 97%; stretches W–O. The arrows give the atoms' displacements, much enlarged and seen along two edges of the cell. Those under 15% of the largest are left out.

With each line a Lorentzian of 6 cm⁻¹, an assumed width, the spectrum's peaks are as follows, in % of the tallest.

| cm⁻¹ | Height |
| --- | --- |
| 52 | 5.0 |
| 61 | 10.4 |
| 66 | 10.7 |
| 79 | 8.7 |
| 86 | 5.0 |
| 106 | 7.0 |
| 126 | 4.7 |
| 138 | 13.5 |
| 147 | 3.8 |
| 160 | 4.0 |
| 168 | 6.6 |
| 180 | 4.0 |
| 186 | 5.2 |
| 201 | 1.7 |
| 210 | 2.0 |
| 221 | 4.0 |
| 243 | 0.7 |
| 260 | 3.1 |
| 266 | 5.0 |
| 286 | 6.5 |
| 298 | 3.1 |
| 317 | 5.4 |
| 336 | 8.5 |
| 346 | 3.4 |
| 353 | 4.8 |
| 362 | 6.6 |
| 373 | 7.9 |
| 388 | 4.7 |
| 393 | 6.4 |
| 409 | 5.8 |
| 418 | 1.7 |
| 442 | 6.6 |
| 448 | 6.1 |
| 474 | 4.1 |
| 522 | 2.9 |
| 526 | 3.8 |
| 604 | 9.7 |
| 638 | 4.6 |
| 656 | 3.7 |
| 710 | 6.0 |
| 717 | 11.8 |
| 724 | 14.2 |
| 746 | 7.7 |
| 758 | 2.9 |
| 777 | 1.0 |
| 852 | 100.0 |
| 892 | 3.6 |

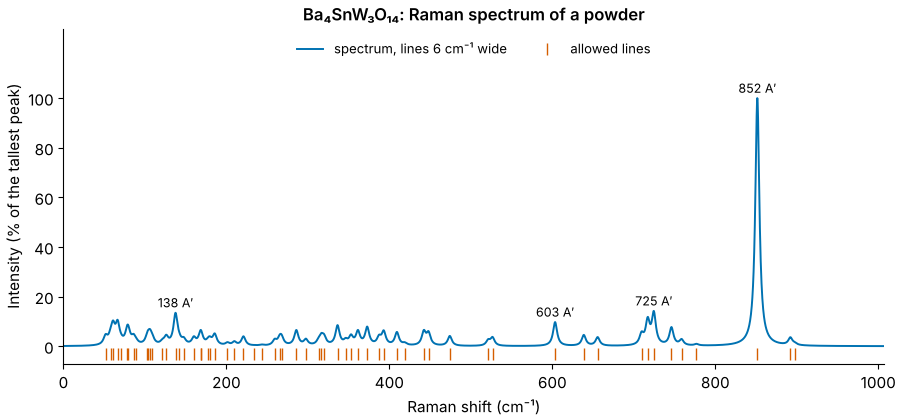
The Stokes Raman spectrum of a powder of polymorph S1 of Ba4SnW3O14, for a laser at 532 nm and 300 K, with resonance left out, with an assumed width of 6 cm⁻¹. The ticks mark every real line that symmetry allows.

## Error bars

The program's estimate of 0.0543 Å² is 0% of the largest slope, 34.8 Å². An area goes as a slope's square, so the strongest lines' areas are within about 1%, and weak lines' less well.

The error bars are numerical, and rounded up. They leave out the functional's own error, which is usually the larger, and all effects of temperature.

```
Our DFT code, r²SCAN, the Raman tensors by third-order perturbation theory: 22 atoms (Cm at rest), 3×3×3 k-points, 500 eV, 11 s on one NVIDIA H100 GPU
```

## Limits

The polarisability is the static one. Widths are assumed, and overtones and longitudinal lines are left out.
